# Thermal conductivity of the lattice: Bi3SbW3I32, polymorph S8

The DFT runs are in VASP (r²SCAN+rVV10).

The nominal charges in Bi3SbW3I32 are Bi +3, Sb +5, W +6 and I -1.

The phonons here are calculated in the learned interatomic potential that was used for the structure search.

Phonons carry heat in two ways. Each mode travels as a particle until it is scattered, which gives κ = Σ c·v·v·τ/V from its heat capacity c, group velocity v and lifetime τ. Where branches lie closer together than their widths, heat also passes between them like a wave. That second part, the coherence, comes from the terms of the Green–Kubo formula that join two different branches at one wave vector, each weighted by a Lorentzian of their difference in frequency with the sum of their widths. It is negligible in simple crystals, but its share grows with temperature, and it can dominate in large or soft cells. Both need the modes' widths, and so the cubic part of the energy.

## Polymorph S8

The structure (39 atoms in the primitive cell) is at rest in the potential, and its harmonic constants come from a supercell of 1170 atoms.

### How anharmonic it is

Six supercells were drawn at each temperature from the harmonic phonons' own distribution of displacements, with zero-point motion and without modes under 0.3 THz. The measure is the rms of the force that the harmonic constants miss, over the rms of the whole force. The test's supercell is smaller than the phonons', and has harmonic constants of its own. Perturbation theory is taken here to be rough where that passes 0.4.

| T (K) | All atoms | Sb | I | W | Bi |
| --- | --- | --- | --- | --- | --- |
| 100 | 0.236 | 0.228 | 0.228 | 0.280 | 0.210 |
| 300 | 0.360 | 0.359 | 0.364 | 0.342 | 0.367 |
| 600 | 0.469 | 0.466 | 0.465 | 0.495 | 0.439 |

### Third-order force constants

Each atom of the primitive cell was moved by ±0.03 Å along each axis, together with each atom within 6.91 Å of it, in a supercell of 117 atoms. That took 50,436 supercells. From the force F on a third atom, Φ = −[F(+,+) − F(+,−) − F(−,+) + F(−,−)]/(4h²), where h is the step. The constants were kept for the 24,969 ordered sets of three atoms, the first in the primitive cell, that all lie within that range of one another. They should not depend on the order of the three, and averaging over the orders changed them by 3.67%. They should also sum to zero over any one atom, since moving the whole crystal costs nothing. The cut-off breaks that rule slightly, and restoring it changed them by 2.86%.

### Widths

A mode decays into two others, or merges with one, at a rate given by the golden rule, and its width is that rate over 2π. The sum runs over a mesh of 120 wave vectors, of which 62 are distinct, with tetrahedra for the conservation of energy. Natural isotopes add a width that doesn't depend on temperature. Widths here are full widths in THz, and a lifetime is τ = 1/(2π × width). These are the optical modes at Γ. The rule fails for a mode that is wider than its frequency, and overstates the isotopes' width in a flat branch. No separate long-range electric term is added to the phonons, so the splitting of longitudinal from transverse optical modes is missing at Γ and rough near it.

| Mode | THz | Width at 100 K | 300 K | 600 K | From isotopes | Lifetime at 300 K (ps) |
| --- | --- | --- | --- | --- | --- | --- |
| 4 | 0.22 | 0.0152 | 0.0465 | 0.0931 | 0.0000 | 3.43 |
| 5 | 0.33 | 0.0145 | 0.0444 | 0.0889 | 0.0000 | 3.59 |
| 6 | 0.52 | 0.0207 | 0.0636 | 0.1274 | 0.0000 | 2.50 |
| 7 | 0.61 | 0.0271 | 0.0833 | 0.1669 | 0.0000 | 1.91 |
| 8 | 0.63 | 0.0242 | 0.0742 | 0.1487 | 0.0000 | 2.14 |
| 9 | 0.69 | 0.0212 | 0.0649 | 0.1302 | 0.0000 | 2.45 |
| 10 | 0.71 | 0.0226 | 0.0694 | 0.1391 | 0.0000 | 2.29 |
| 11 | 0.75 | 0.0229 | 0.0704 | 0.1412 | 0.0000 | 2.26 |
| 12 | 0.79 | 0.0247 | 0.0758 | 0.1520 | 0.0000 | 2.10 |
| 13 | 0.81 | 0.0264 | 0.0815 | 0.1636 | 0.0000 | 1.95 |
| 14 | 0.85 | 0.0249 | 0.0770 | 0.1545 | 0.0000 | 2.07 |
| 15 | 0.85 | 0.0247 | 0.0764 | 0.1532 | 0.0000 | 2.08 |
| 16 | 0.90 | 0.0246 | 0.0760 | 0.1525 | 0.0000 | 2.09 |
| 17 | 0.92 | 0.0295 | 0.0909 | 0.1823 | 0.0000 | 1.75 |
| 18 | 0.94 | 0.0229 | 0.0705 | 0.1413 | 0.0000 | 2.26 |
| 19 | 0.97 | 0.0268 | 0.0826 | 0.1656 | 0.0000 | 1.93 |
| 20 | 1.00 | 0.0288 | 0.0897 | 0.1800 | 0.0000 | 1.77 |
| 21 | 1.01 | 0.0277 | 0.0859 | 0.1725 | 0.0000 | 1.85 |
| 22 | 1.04 | 0.0347 | 0.1070 | 0.2145 | 0.0000 | 1.49 |
| 23 | 1.05 | 0.0363 | 0.1131 | 0.2272 | 0.0000 | 1.41 |
| 24 | 1.09 | 0.0380 | 0.1180 | 0.2370 | 0.0000 | 1.35 |
| 25 | 1.12 | 0.0334 | 0.1033 | 0.2073 | 0.0000 | 1.54 |
| 26 | 1.14 | 0.0280 | 0.0866 | 0.1738 | 0.0000 | 1.84 |
| 27 | 1.15 | 0.0263 | 0.0811 | 0.1627 | 0.0000 | 1.96 |
| 28 | 1.18 | 0.0327 | 0.1003 | 0.2010 | 0.0000 | 1.59 |
| 29 | 1.19 | 0.0392 | 0.1211 | 0.2428 | 0.0000 | 1.31 |
| 30 | 1.22 | 0.0316 | 0.0969 | 0.1943 | 0.0000 | 1.64 |
| 31 | 1.23 | 0.0423 | 0.1305 | 0.2618 | 0.0000 | 1.22 |
| 32 | 1.26 | 0.0369 | 0.1141 | 0.2290 | 0.0000 | 1.39 |
| 33 | 1.28 | 0.0325 | 0.0998 | 0.2002 | 0.0000 | 1.59 |
| 34 | 1.32 | 0.0397 | 0.1229 | 0.2465 | 0.0000 | 1.30 |
| 35 | 1.33 | 0.0375 | 0.1162 | 0.2331 | 0.0000 | 1.37 |
| 36 | 1.36 | 0.0313 | 0.0960 | 0.1924 | 0.0000 | 1.66 |
| 37 | 1.38 | 0.0448 | 0.1390 | 0.2790 | 0.0000 | 1.14 |
| 38 | 1.44 | 0.0384 | 0.1192 | 0.2392 | 0.0000 | 1.34 |
| 39 | 1.44 | 0.0479 | 0.1485 | 0.2979 | 0.0000 | 1.07 |
| 40 | 1.45 | 0.0383 | 0.1183 | 0.2372 | 0.0000 | 1.35 |
| 41 | 1.48 | 0.0415 | 0.1279 | 0.2565 | 0.0000 | 1.24 |
| 42 | 1.55 | 0.0451 | 0.1392 | 0.2791 | 0.0000 | 1.14 |
| 43 | 1.56 | 0.0446 | 0.1366 | 0.2738 | 0.0000 | 1.17 |
| 44 | 1.58 | 0.0431 | 0.1327 | 0.2660 | 0.0000 | 1.20 |
| 45 | 1.63 | 0.0567 | 0.1750 | 0.3511 | 0.0000 | 0.909 |
| 46 | 1.64 | 0.0525 | 0.1610 | 0.3226 | 0.0000 | 0.989 |
| 47 | 1.66 | 0.0518 | 0.1583 | 0.3172 | 0.0000 | 1.01 |
| 48 | 1.70 | 0.0422 | 0.1292 | 0.2590 | 0.0000 | 1.23 |
| 49 | 1.73 | 0.0630 | 0.1957 | 0.3929 | 0.0000 | 0.813 |
| 50 | 1.74 | 0.0637 | 0.2026 | 0.4078 | 0.0000 | 0.785 |
| 51 | 1.79 | 0.0441 | 0.1343 | 0.2689 | 0.0000 | 1.19 |
| 52 | 1.79 | 0.0495 | 0.1522 | 0.3052 | 0.0000 | 1.05 |
| 53 | 1.82 | 0.0500 | 0.1536 | 0.3079 | 0.0000 | 1.04 |
| 54 | 1.86 | 0.0558 | 0.1719 | 0.3449 | 0.0000 | 0.926 |
| 55 | 1.91 | 0.0556 | 0.1713 | 0.3436 | 0.0000 | 0.929 |
| 56 | 1.95 | 0.0569 | 0.1750 | 0.3509 | 0.0000 | 0.909 |
| 57 | 1.98 | 0.0521 | 0.1588 | 0.3182 | 0.0000 | 1.00 |
| 58 | 1.99 | 0.0570 | 0.1754 | 0.3517 | 0.0000 | 0.907 |
| 59 | 2.03 | 0.0702 | 0.2193 | 0.4405 | 0.0000 | 0.726 |
| 60 | 2.09 | 0.0690 | 0.2106 | 0.4220 | 0.0000 | 0.756 |
| 61 | 2.11 | 0.0591 | 0.1820 | 0.3651 | 0.0000 | 0.874 |
| 62 | 2.14 | 0.0578 | 0.1779 | 0.3568 | 0.0000 | 0.894 |
| 63 | 2.17 | 0.0749 | 0.2300 | 0.4611 | 0.0001 | 0.692 |
| 64 | 2.22 | 0.0594 | 0.1829 | 0.3667 | 0.0001 | 0.870 |
| 65 | 2.28 | 0.0585 | 0.1793 | 0.3594 | 0.0000 | 0.887 |
| 66 | 2.32 | 0.0650 | 0.2011 | 0.4035 | 0.0001 | 0.791 |
| 67 | 2.42 | 0.0518 | 0.1575 | 0.3155 | 0.0001 | 1.01 |
| 68 | 2.47 | 0.0662 | 0.2020 | 0.4048 | 0.0000 | 0.788 |
| 69 | 2.51 | 0.0488 | 0.1464 | 0.2929 | 0.0001 | 1.09 |
| 70 | 2.55 | 0.0575 | 0.1735 | 0.3471 | 0.0000 | 0.917 |
| 71 | 2.59 | 0.0466 | 0.1415 | 0.2834 | 0.0002 | 1.12 |
| 72 | 2.61 | 0.0612 | 0.1870 | 0.3748 | 0.0001 | 0.850 |
| 73 | 2.62 | 0.0560 | 0.1684 | 0.3369 | 0.0001 | 0.945 |
| 74 | 2.66 | 0.0616 | 0.1867 | 0.3738 | 0.0002 | 0.852 |
| 75 | 2.67 | 0.0639 | 0.1926 | 0.3855 | 0.0000 | 0.826 |
| 76 | 2.70 | 0.0655 | 0.1977 | 0.3958 | 0.0000 | 0.805 |
| 77 | 2.70 | 0.0533 | 0.1608 | 0.3218 | 0.0000 | 0.990 |
| 78 | 2.73 | 0.0510 | 0.1523 | 0.3046 | 0.0000 | 1.04 |
| 79 | 2.75 | 0.0595 | 0.1787 | 0.3574 | 0.0000 | 0.891 |
| 80 | 2.79 | 0.0555 | 0.1649 | 0.3296 | 0.0000 | 0.965 |
| 81 | 2.81 | 0.0624 | 0.1863 | 0.3725 | 0.0000 | 0.854 |
| 82 | 2.84 | 0.0487 | 0.1443 | 0.2883 | 0.0000 | 1.10 |
| 83 | 2.89 | 0.0524 | 0.1560 | 0.3118 | 0.0000 | 1.02 |
| 84 | 2.92 | 0.0530 | 0.1584 | 0.3168 | 0.0000 | 1.00 |
| 85 | 2.93 | 0.0561 | 0.1670 | 0.3338 | 0.0000 | 0.953 |
| 86 | 2.98 | 0.0756 | 0.2297 | 0.4602 | 0.0000 | 0.693 |
| 87 | 3.13 | 0.0755 | 0.2233 | 0.4462 | 0.0000 | 0.713 |
| 88 | 3.27 | 0.0961 | 0.2799 | 0.5583 | 0.0000 | 0.569 |
| 89 | 3.35 | 0.1175 | 0.3420 | 0.6821 | 0.0000 | 0.465 |
| 90 | 3.41 | 0.0914 | 0.2700 | 0.5394 | 0.0000 | 0.589 |
| 91 | 3.57 | 0.0957 | 0.2870 | 0.5741 | 0.0000 | 0.555 |
| 92 | 3.61 | 0.1587 | 0.4771 | 0.9546 | 0.0000 | 0.334 |
| 93 | 3.63 | 0.0890 | 0.2640 | 0.5276 | 0.0000 | 0.603 |
| 94 | 3.67 | 0.1254 | 0.3742 | 0.7481 | 0.0000 | 0.425 |
| 95 | 3.70 | 0.0821 | 0.2431 | 0.4858 | 0.0000 | 0.655 |
| 96 | 3.74 | 0.0633 | 0.1845 | 0.3679 | 0.0001 | 0.862 |
| 97 | 3.84 | 0.1550 | 0.4598 | 0.9187 | 0.0000 | 0.346 |
| 98 | 3.91 | 0.0781 | 0.2307 | 0.4608 | 0.0000 | 0.690 |
| 99 | 3.92 | 0.0954 | 0.2865 | 0.5732 | 0.0000 | 0.556 |
| 100 | 4.01 | 0.0788 | 0.2260 | 0.4501 | 0.0000 | 0.704 |
| 101 | 4.04 | 0.0404 | 0.1172 | 0.2336 | 0.0000 | 1.36 |
| 102 | 4.19 | 0.0253 | 0.0736 | 0.1468 | 0.0000 | 2.16 |
| 103 | 4.33 | 0.1273 | 0.3706 | 0.7391 | 0.0000 | 0.429 |
| 104 | 4.45 | 0.0735 | 0.2102 | 0.4183 | 0.0015 | 0.752 |
| 105 | 4.49 | 0.1187 | 0.3427 | 0.6828 | 0.0003 | 0.464 |
| 106 | 4.63 | 0.0425 | 0.1216 | 0.2420 | 0.0012 | 1.30 |
| 107 | 4.81 | 0.0639 | 0.1813 | 0.3607 | 0.0009 | 0.873 |
| 108 | 4.89 | 0.0603 | 0.1712 | 0.3405 | 0.0003 | 0.928 |
| 109 | 4.99 | 0.0925 | 0.2587 | 0.5138 | 0.0007 | 0.613 |
| 110 | 5.03 | 0.0425 | 0.1187 | 0.2358 | 0.0002 | 1.34 |
| 111 | 5.14 | 0.0738 | 0.2044 | 0.4056 | 0.0004 | 0.777 |
| 112 | 5.16 | 0.0757 | 0.2108 | 0.4183 | 0.0009 | 0.752 |
| 113 | 5.25 | 0.0421 | 0.1171 | 0.2324 | 0.0000 | 1.36 |
| 114 | 5.34 | 0.0575 | 0.1590 | 0.3153 | 0.0005 | 0.998 |
| 115 | 5.49 | 0.0480 | 0.1322 | 0.2622 | 0.0040 | 1.17 |
| 116 | 5.66 | 0.0560 | 0.1534 | 0.3039 | 0.0000 | 1.04 |
| 117 | 5.96 | 0.0270 | 0.0727 | 0.1438 | 0.0294 | 1.56 |

Over the whole mesh at 300 K, with the branches numbered by frequency and the means weighted by heat capacity:

| Branch | Mean THz | Heat capacity (kJ/(m³ K)) | Mean speed (km/s) | Mean width (THz) | Particle conductivity (mW/(m K)) |
| --- | --- | --- | --- | --- | --- |
| 1 | 0.31 | 8.5 | 0.660 | 0.0363 | 10.4 |
| 2 | 0.35 | 8.9 | 0.566 | 0.0366 | 8.6 |
| 3 | 0.40 | 8.9 | 0.486 | 0.0444 | 3.9 |
| 4 | 0.46 | 9.0 | 0.491 | 0.0465 | 6.2 |
| 5 | 0.51 | 9.0 | 0.399 | 0.0525 | 3.6 |
| 6 | 0.56 | 9.0 | 0.254 | 0.0562 | 0.7 |
| 7 | 0.60 | 9.0 | 0.225 | 0.0604 | 0.5 |
| 8 | 0.64 | 9.0 | 0.218 | 0.0653 | 0.5 |
| 9 | 0.67 | 9.0 | 0.197 | 0.0678 | 0.4 |
| 10 | 0.70 | 9.0 | 0.192 | 0.0697 | 0.3 |
| 11 | 0.73 | 9.0 | 0.188 | 0.0718 | 0.3 |
| 12 | 0.76 | 9.0 | 0.184 | 0.0732 | 0.3 |
| 13 | 0.79 | 9.0 | 0.174 | 0.0728 | 0.2 |
| 14 | 0.82 | 9.0 | 0.179 | 0.0736 | 0.3 |
| 15 | 0.84 | 8.9 | 0.173 | 0.0765 | 0.2 |
| 16 | 0.87 | 8.9 | 0.186 | 0.0793 | 0.2 |
| 17 | 0.90 | 8.9 | 0.179 | 0.0804 | 0.2 |
| 18 | 0.92 | 8.9 | 0.160 | 0.0825 | 0.2 |
| 19 | 0.95 | 8.9 | 0.157 | 0.0834 | 0.2 |
| 20 | 0.97 | 8.9 | 0.141 | 0.0881 | 0.1 |
| 21 | 1.00 | 8.9 | 0.136 | 0.0890 | 0.1 |
| 22 | 1.02 | 8.9 | 0.152 | 0.0904 | 0.1 |
| 23 | 1.04 | 8.9 | 0.150 | 0.0921 | 0.1 |
| 24 | 1.06 | 8.9 | 0.150 | 0.0951 | 0.1 |
| 25 | 1.09 | 8.9 | 0.150 | 0.0975 | 0.1 |
| 26 | 1.12 | 8.9 | 0.156 | 0.1003 | 0.1 |
| 27 | 1.14 | 8.9 | 0.156 | 0.1006 | 0.1 |
| 28 | 1.16 | 8.9 | 0.153 | 0.1059 | 0.1 |
| 29 | 1.18 | 8.9 | 0.154 | 0.1101 | 0.1 |
| 30 | 1.21 | 8.9 | 0.149 | 0.1095 | 0.1 |
| 31 | 1.23 | 8.9 | 0.157 | 0.1128 | 0.1 |
| 32 | 1.25 | 8.9 | 0.162 | 0.1114 | 0.1 |
| 33 | 1.28 | 8.9 | 0.144 | 0.1160 | 0.1 |
| 34 | 1.30 | 8.9 | 0.166 | 0.1172 | 0.1 |
| 35 | 1.34 | 8.9 | 0.152 | 0.1248 | 0.1 |
| 36 | 1.36 | 8.9 | 0.162 | 0.1243 | 0.1 |
| 37 | 1.40 | 8.9 | 0.123 | 0.1278 | 0.1 |
| 38 | 1.42 | 8.9 | 0.132 | 0.1303 | 0.1 |
| 39 | 1.45 | 8.9 | 0.142 | 0.1358 | 0.1 |
| 40 | 1.48 | 8.9 | 0.133 | 0.1386 | 0.1 |
| 41 | 1.51 | 8.9 | 0.140 | 0.1403 | 0.1 |
| 42 | 1.54 | 8.9 | 0.122 | 0.1520 | 0.1 |
| 43 | 1.56 | 8.9 | 0.130 | 0.1511 | 0.1 |
| 44 | 1.59 | 8.9 | 0.140 | 0.1458 | 0.1 |
| 45 | 1.61 | 8.9 | 0.129 | 0.1406 | 0.1 |
| 46 | 1.64 | 8.9 | 0.135 | 0.1463 | 0.1 |
| 47 | 1.68 | 8.9 | 0.141 | 0.1610 | 0.1 |
| 48 | 1.71 | 8.9 | 0.122 | 0.1588 | 0.1 |
| 49 | 1.74 | 8.9 | 0.127 | 0.1561 | 0.1 |
| 50 | 1.76 | 8.9 | 0.119 | 0.1632 | 0.1 |
| 51 | 1.78 | 8.9 | 0.114 | 0.1540 | 0.0 |
| 52 | 1.81 | 8.9 | 0.131 | 0.1578 | 0.1 |
| 53 | 1.84 | 8.9 | 0.135 | 0.1736 | 0.1 |
| 54 | 1.87 | 8.9 | 0.105 | 0.1716 | 0.0 |
| 55 | 1.91 | 8.9 | 0.121 | 0.1780 | 0.0 |
| 56 | 1.94 | 8.9 | 0.138 | 0.1794 | 0.1 |
| 57 | 1.97 | 8.9 | 0.134 | 0.1588 | 0.1 |
| 58 | 2.01 | 8.9 | 0.116 | 0.1742 | 0.0 |
| 59 | 2.05 | 8.9 | 0.144 | 0.1707 | 0.1 |
| 60 | 2.09 | 8.9 | 0.127 | 0.1795 | 0.1 |
| 61 | 2.13 | 8.9 | 0.116 | 0.1840 | 0.0 |
| 62 | 2.16 | 8.9 | 0.161 | 0.1994 | 0.1 |
| 63 | 2.21 | 8.9 | 0.141 | 0.1960 | 0.1 |
| 64 | 2.27 | 8.9 | 0.202 | 0.2019 | 0.1 |
| 65 | 2.32 | 8.9 | 0.202 | 0.1995 | 0.1 |
| 66 | 2.36 | 8.9 | 0.226 | 0.1935 | 0.2 |
| 67 | 2.41 | 8.9 | 0.091 | 0.1585 | 0.0 |
| 68 | 2.46 | 8.8 | 0.128 | 0.1753 | 0.1 |
| 69 | 2.49 | 8.8 | 0.118 | 0.1663 | 0.0 |
| 70 | 2.52 | 8.8 | 0.132 | 0.1608 | 0.1 |
| 71 | 2.56 | 8.8 | 0.137 | 0.1572 | 0.1 |
| 72 | 2.59 | 8.8 | 0.109 | 0.1606 | 0.0 |
| 73 | 2.61 | 8.8 | 0.119 | 0.1666 | 0.0 |
| 74 | 2.64 | 8.8 | 0.101 | 0.1703 | 0.0 |
| 75 | 2.66 | 8.8 | 0.084 | 0.1715 | 0.0 |
| 76 | 2.68 | 8.8 | 0.096 | 0.1699 | 0.0 |
| 77 | 2.71 | 8.8 | 0.072 | 0.1663 | 0.0 |
| 78 | 2.74 | 8.8 | 0.080 | 0.1618 | 0.0 |
| 79 | 2.77 | 8.8 | 0.068 | 0.1632 | 0.0 |
| 80 | 2.80 | 8.8 | 0.097 | 0.1604 | 0.0 |
| 81 | 2.83 | 8.8 | 0.091 | 0.1764 | 0.0 |
| 82 | 2.85 | 8.8 | 0.104 | 0.1646 | 0.0 |
| 83 | 2.89 | 8.8 | 0.116 | 0.1557 | 0.1 |
| 84 | 2.95 | 8.8 | 0.084 | 0.1784 | 0.0 |
| 85 | 2.97 | 8.8 | 0.069 | 0.2014 | 0.0 |
| 86 | 3.00 | 8.8 | 0.081 | 0.2013 | 0.0 |
| 87 | 3.12 | 8.8 | 0.132 | 0.1955 | 0.0 |
| 88 | 3.27 | 8.8 | 0.067 | 0.2890 | 0.0 |
| 89 | 3.39 | 8.7 | 0.134 | 0.2760 | 0.0 |
| 90 | 3.45 | 8.7 | 0.128 | 0.2663 | 0.0 |
| 91 | 3.54 | 8.7 | 0.129 | 0.3110 | 0.0 |
| 92 | 3.59 | 8.7 | 0.090 | 0.3550 | 0.0 |
| 93 | 3.61 | 8.7 | 0.113 | 0.3888 | 0.0 |
| 94 | 3.65 | 8.7 | 0.122 | 0.4019 | 0.0 |
| 95 | 3.72 | 8.7 | 0.121 | 0.1964 | 0.0 |
| 96 | 3.80 | 8.7 | 0.150 | 0.2763 | 0.1 |
| 97 | 3.84 | 8.7 | 0.091 | 0.4194 | 0.0 |
| 98 | 3.94 | 8.7 | 0.105 | 0.2463 | 0.0 |
| 99 | 3.97 | 8.7 | 0.149 | 0.2095 | 0.1 |
| 100 | 4.02 | 8.7 | 0.159 | 0.1930 | 0.1 |
| 101 | 4.09 | 8.7 | 0.168 | 0.1468 | 0.1 |
| 102 | 4.23 | 8.6 | 0.132 | 0.0862 | 0.1 |
| 103 | 4.38 | 8.6 | 0.188 | 0.2410 | 0.1 |
| 104 | 4.47 | 8.6 | 0.242 | 0.3205 | 0.1 |
| 105 | 4.60 | 8.6 | 0.325 | 0.2253 | 0.3 |
| 106 | 4.73 | 8.5 | 0.415 | 0.2434 | 0.5 |
| 107 | 4.82 | 8.5 | 0.218 | 0.2269 | 0.1 |
| 108 | 4.87 | 8.5 | 0.128 | 0.1922 | 0.1 |
| 109 | 4.98 | 8.5 | 0.190 | 0.2053 | 0.1 |
| 110 | 5.03 | 8.5 | 0.091 | 0.1274 | 0.0 |
| 111 | 5.10 | 8.5 | 0.104 | 0.1349 | 0.1 |
| 112 | 5.15 | 8.5 | 0.154 | 0.1792 | 0.1 |
| 113 | 5.29 | 8.4 | 0.128 | 0.1561 | 0.1 |
| 114 | 5.38 | 8.4 | 0.224 | 0.1373 | 0.2 |
| 115 | 5.47 | 8.4 | 0.147 | 0.1503 | 0.1 |
| 116 | 5.68 | 8.4 | 0.094 | 0.1893 | 0.0 |
| 117 | 5.95 | 8.3 | 0.043 | 0.0923 | 0.0 |

The heat capacity comes to 1.03 MJ/(m³ K), and the last column to 0.0447 W/(m K). The mean mode moves at 0.16 km/s and has a width of 0.16 THz, against a mean spacing between branches of 5.97/117 = 0.051 THz. Weighted by the particle conductivity, the median speed is 0.82 km/s, the median lifetime 4.5 ps and the median mean free path 4.3 nm.

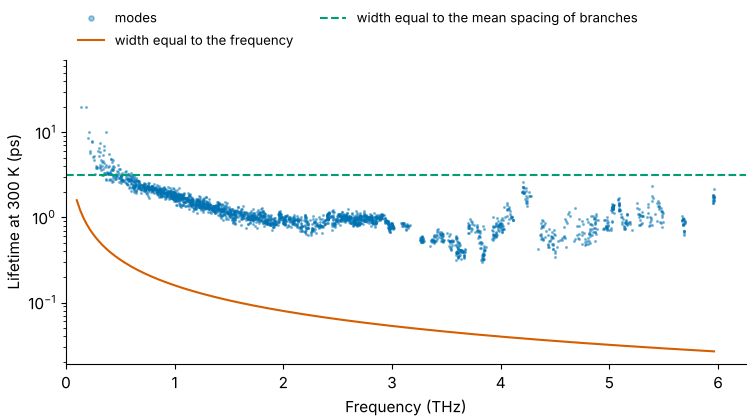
The lifetimes at 300 K of 2,500 modes of S8, picked at random from the mesh's distinct wave vectors. Modes below the dashed line overlap their neighbours, as do some above it where branches crowd. Below the solid line a mode would hardly oscillate, and none of those drawn lies there.

### The conductivity

Conductivities are in W/(m K). x, y and z are the Cartesian axes in which the conventional cell's unit vectors are a = (1.000, 0.000, 0.000), b = (0.497, 0.868, 0.000), c = (0.168, 0.352, 0.921).

| T (K) | xx | yy | zz | yz | xz | xy | Mean as particles | Mean between branches | Mean in total | Width ÷ frequency, capped at 100%, mean by heat capacity |
| --- | --- | --- | --- | --- | --- | --- | --- | --- | --- | --- |
| 50 | 0.368 | 0.345 | 0.281 | −0.023 | −0.005 | 0.018 | 0.270 | 0.061 | 0.331 | 1.3% |
| 100 | 0.257 | 0.247 | 0.191 | −0.015 | −0.003 | 0.011 | 0.133 | 0.098 | 0.232 | 2.6% |
| 150 | 0.226 | 0.220 | 0.168 | −0.013 | −0.003 | 0.009 | 0.089 | 0.115 | 0.205 | 3.9% |
| 200 | 0.212 | 0.207 | 0.158 | −0.012 | −0.003 | 0.008 | 0.067 | 0.126 | 0.192 | 5.2% |
| 300 | 0.199 | 0.196 | 0.153 | −0.012 | −0.004 | 0.007 | 0.045 | 0.138 | 0.183 | 7.8% |
| 400 | 0.193 | 0.192 | 0.153 | −0.012 | −0.005 | 0.007 | 0.034 | 0.146 | 0.179 | 10.4% |
| 500 | 0.190 | 0.190 | 0.155 | −0.011 | −0.005 | 0.007 | 0.027 | 0.152 | 0.179 | 13.0% |
| 600 | 0.189 | 0.190 | 0.158 | −0.011 | −0.005 | 0.007 | 0.022 | 0.156 | 0.179 | 15.6% |
| 750 | 0.188 | 0.190 | 0.162 | −0.011 | −0.006 | 0.006 | 0.018 | 0.162 | 0.180 | 19.4% |
| 900 | 0.188 | 0.190 | 0.167 | −0.011 | −0.006 | 0.006 | 0.015 | 0.167 | 0.181 | 23.3% |

At 300 K the principal values are 0.150, 0.191 and 0.207, and the terms between branches give 76% of the mean. From 300 to 600 K the mean goes as T to the power −0.03, where particles with a classical heat capacity would give −1. The value at 50 K hangs on few modes, and is the least sure.

With the heat capacity C, the mean conductivity gives the diffusivity κ/C, which sets how fast a change of temperature spreads, and the effusivity √(κC), which sets how much heat a surface takes up.

| T (K) | κ (W/(m K)) | C (MJ/(m³ K)) | Diffusivity (mm²/s) | Effusivity (W √s/(m² K)) |
| --- | --- | --- | --- | --- |
| 100 | 0.232 | 0.920 | 0.252 | 460 |
| 300 | 0.183 | 1.03 | 0.177 | 430 |
| 600 | 0.179 | 1.04 | 0.171 | 430 |

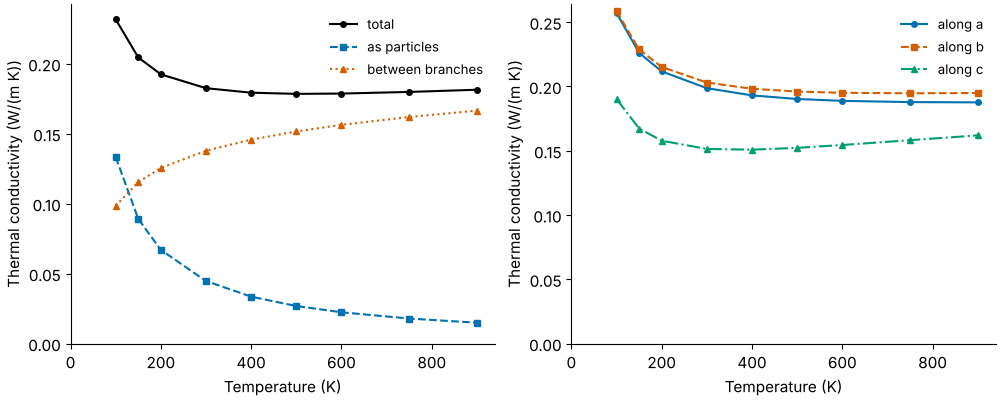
The lattice's thermal conductivity of S8, from the first run (on a mesh, with Lorentzian lines), as the mean over directions with its two parts (left), and in total along the conventional cell's axes (right).

### Which phonons carry it

| Frequency (THz) | Particle conductivity at 300 K (mW/(m K)) |
| --- | --- |
| 0.00 to 0.30 | 14.1 |
| 0.30 to 0.60 | 19.4 |
| 0.60 to 0.90 | 3.1 |
| 0.90 to 1.19 | 1.8 |
| 1.19 to 1.49 | 1.2 |
| 1.49 to 1.79 | 0.7 |
| 1.79 to 2.09 | 0.5 |
| 2.09 to 2.39 | 0.6 |
| 2.39 to 2.69 | 0.4 |
| 2.69 to 2.98 | 0.3 |
| 2.98 to 3.28 | 0.1 |
| 3.28 to 3.58 | 0.1 |
| 3.58 to 3.88 | 0.2 |
| 3.88 to 4.18 | 0.3 |
| 4.18 to 4.48 | 0.3 |
| 4.48 to 4.77 | 0.8 |
| 4.77 to 5.07 | 0.4 |
| 5.07 to 5.37 | 0.3 |
| 5.37 to 5.67 | 0.2 |
| 5.67 to 5.97 | 0.0 |

| Mean free path up to (nm) | Share of the particle conductivity |
| --- | --- |
| 0.060 | 0.3% |
| 0.12 | 2.2% |
| 0.24 | 9.0% |
| 0.48 | 18.5% |
| 0.96 | 26.4% |
| 1.9 | 33.7% |
| 3.9 | 48.1% |
| 7.7 | 70.6% |
| 15 | 87.6% |

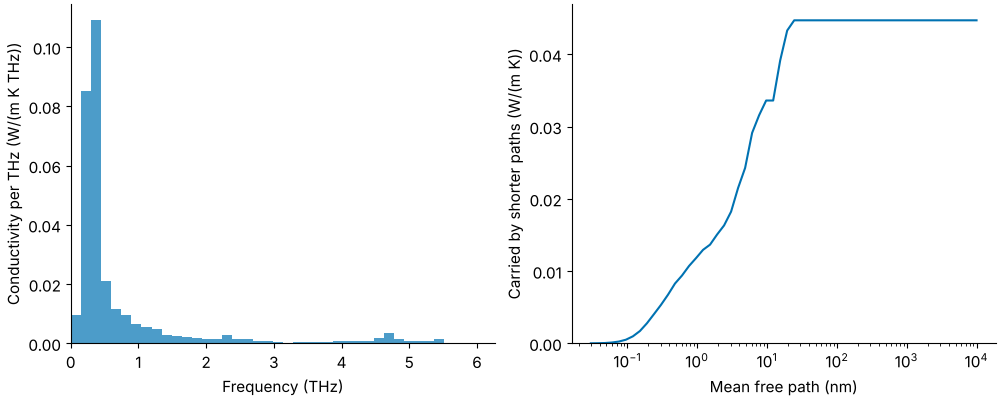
Which phonons of S8 carry the particle part of the conductivity at 300 K, by frequency (left) and accumulated over mean free path (right). Half of it comes from under 0.4 THz, and half from paths shorter than 4.3 nm.

Walls a distance L apart add a rate of about v/L to each mode. This is the mean conductivity with them, taking the terms between branches as unchanged, beside that of an isotopically pure crystal.

| T (K) | Large crystal | L = 10 nm | L = 30 nm | L = 100 nm | L = 1,000 nm | No isotopes |
| --- | --- | --- | --- | --- | --- | --- |
| 100 | 0.232 | 0.164 | 0.190 | 0.212 | 0.229 | 0.232 |
| 300 | 0.183 | 0.169 | 0.176 | 0.180 | 0.182 | 0.183 |
| 600 | 0.179 | 0.174 | 0.177 | 0.178 | 0.179 | 0.179 |

### Convergence

At 300 K, as means over directions in W/(m K):

| Run | Wave vectors | Range of the constants (Å) | As particles | Between branches | Total |
| --- | --- | --- | --- | --- | --- |
| Main | 120 | 6.91 | 0.045 | 0.138 | 0.183 |
| Coarser mesh | 48 | 6.91 | 0.038 | 0.138 | 0.175 |
| Coarser mesh and shorter range | 48 | 5.66 | 0.040 | 0.136 | 0.176 |

The bar below also uses the test against r²SCAN+rVV10 that was made for the thermal expansion, in which the potential's harmonic forces were 0.96 times DFT's, and its anharmonic ones 0.98 times.

The runs' differences give an error bar on the mean at 300 K. Where the finer mesh gives more, what a mesh misses is taken to go as its spacing. The particle part goes as the harmonic constants to the power 3.5, over the square of the cubic ones, and the coherence roughly as the root of the harmonic ones. Scaling each set to match DFT's forces gives the last two rows.

| Source | Arithmetic | Change (W/(m K)) |
| --- | --- | --- |
| Mesh, carried on to an endless one | (0.183 − 0.175)/(∛(120/48) − 1) | 0.022 |
| Range of the constants | 0.176 − 0.175 | 0.001 |
| The potential against DFT, in the particle part | 0.045 × (0.98²/0.96^3.5 − 1) | 0.005 |
| The potential against DFT, in the coherence | 0.138 × (1/√0.96 − 1) | 0.003 |

The root of the sum of their squares is 0.023 W/(m K).

A finite mesh misses the longest sound waves, and relaxation times treat collisions that keep the crystal momentum as if they resisted the flow. Both tend to make the value too low, and leaving out four-phonon scattering and defects makes it too high.

## The polymorph's values

At 300 K the mean is 0.183 ± 0.023 W/(m K). That bar is the mean's alone, and covers the mesh and the range of the third-order constants, and the potential's difference from DFT. It doesn't cover the harmonic supercell's size, four-phonon scattering, the shift of frequencies with temperature or defects, which may matter more.

At 300 K S8 conducts 0.199, 0.203 and 0.151 W/(m K) along its conventional axes a, b and c. Half of its particle part comes from mean free paths under 4.3 nm, and grains of 30 nm would bring the mean down to 0.176 W/(m K).

The formula for the coherence counts beating within one layer, chain or molecular unit as flow, even where no force joins that unit to the next. So it can overstate the conductivity across weak bonds, and with it the mean, which the bar doesn't cover. In S8 47% of the rms force at 600 K isn't harmonic, so its values at that temperature and above are rough. No separate long-range electric term is added to the phonons, so the splitting of longitudinal from transverse optical modes is missing at Γ and rough near it. The values are for a perfect crystal, and assume that the phase survives at each temperature.






Further known sources of error: the Lorentzian lines, which overstate the terms between branches.
